# The orderings of ZnSb12O19 on framework F1

The nominal charges in ZnSb12O19 are Zn +2, Sb +3 and O -2. This lists ways in which its elements can be arranged on one framework, each relaxed, atoms and cell together. These energies come from a learned interatomic potential, not from DFT, and are for static structures at zero pressure.

Framework F1 was taken from state S6. In its cell of 64 atoms, Zn and Sb share sites, which gives 325 arrangements. With the shared sites taken as alike it has space group P1, and 1 symmetry operations map the cell on itself. Symmetry leaves 325 distinct ones, and all were relaxed. In 5 the atoms left the framework as they relaxed.

The mean cell, in Å and degrees: a 9.683, b 9.670, c 12.220, α 73.7, β 74.5, γ 85.5
Its other atoms, in fractional coordinates:
O 0.700 0.733 0.214
O 0.761 0.986 0.207
O 0.956 0.528 0.453
O 0.012 0.226 0.096
O 0.038 0.781 0.455
O 0.007 0.770 0.199
O 0.219 0.029 0.331
O 0.237 0.993 0.085
O 0.245 0.529 0.467
O 0.255 0.689 0.095
O 0.490 0.795 0.085
O 0.468 0.979 0.206
O 0.452 0.259 0.241
O 0.277 0.244 0.444
O 0.745 0.457 0.359
O 0.760 0.286 0.067
O 0.944 0.006 0.313
O 0.484 0.503 0.319
O 0.505 0.504 0.053
O 0.707 0.747 0.718
O 0.757 0.994 0.717
O 0.979 0.245 0.848
O 0.991 0.227 0.609
O 0.043 0.787 0.958
O 0.999 0.764 0.720
O 0.219 0.036 0.828
O 0.195 0.990 0.591
O 0.251 0.534 0.957
O 0.248 0.696 0.598
O 0.543 0.751 0.590
O 0.470 0.992 0.691
O 0.450 0.260 0.727
O 0.296 0.247 0.940
O 0.751 0.456 0.868
O 0.734 0.289 0.575
O 0.936 0.999 0.826
O 0.496 0.505 0.814
O 0.498 0.501 0.567
The shared sites:
1 0.038 0.981 0.451
2 0.061 0.640 0.096
3 0.410 0.066 0.344
4 0.640 0.910 0.107
5 0.894 0.359 0.436
6 0.834 0.162 0.215
7 0.300 0.825 0.193
8 0.849 0.812 0.316
9 0.209 0.184 0.111
10 0.676 0.534 0.220
11 0.321 0.410 0.304
12 0.404 0.657 0.474
13 0.591 0.344 0.990
14 0.036 0.003 0.949
15 0.057 0.588 0.551
16 0.412 0.066 0.838
17 0.645 0.923 0.606
18 0.922 0.389 0.931
19 0.829 0.175 0.752
20 0.197 0.806 0.711
21 0.826 0.816 0.818
22 0.193 0.184 0.614
23 0.647 0.581 0.666
24 0.303 0.435 0.825
25 0.413 0.661 0.957
26 0.538 0.303 0.553

Each line gives the elements on the shared sites in that order, the space group before relaxing if it isn't P1, the number of arrangements that symmetry makes the same as this one, the relaxed volume in Å³/atom, and the energy in meV per atom above the lowest state of ZnSb12O19 that the search found. These are the 100 lowest of the 325, in no order.

Sb Sb Sb Sb Sb Sb Sb Sb Sb Sb Zn Sb Sb Sb Sb Sb Sb Sb Zn Sb Sb Sb Sb Sb Sb Sb, ×1, 16.57, +16.5
Zn Sb Sb Sb Sb Sb Sb Sb Sb Zn Sb Sb Sb Sb Sb Sb Sb Sb Sb Sb Sb Sb Sb Sb Sb Sb, ×1, 16.41, +19.9
Sb Sb Sb Sb Sb Sb Sb Sb Sb Sb Sb Sb Sb Zn Sb Sb Sb Sb Sb Sb Sb Sb Zn Sb Sb Sb, ×1, 16.62, +17.4
Sb Sb Sb Sb Sb Sb Sb Sb Sb Sb Sb Sb Sb Sb Sb Sb Sb Sb Zn Zn Sb Sb Sb Sb Sb Sb, ×1, 16.31, +16.4
Sb Sb Sb Sb Sb Sb Sb Zn Sb Sb Sb Zn Sb Sb Sb Sb Sb Sb Sb Sb Sb Sb Sb Sb Sb Sb, ×1, 16.75, +17.7
Sb Sb Zn Sb Sb Sb Sb Sb Zn Sb Sb Sb Sb Sb Sb Sb Sb Sb Sb Sb Sb Sb Sb Sb Sb Sb, ×1, 16.54, +18.5
Sb Sb Sb Sb Sb Sb Sb Sb Zn Sb Sb Sb Zn Sb Sb Sb Sb Sb Sb Sb Sb Sb Sb Sb Sb Sb, ×1, 16.51, +7.4
Sb Sb Sb Sb Sb Zn Sb Sb Sb Sb Sb Sb Sb Sb Sb Sb Zn Sb Sb Sb Sb Sb Sb Sb Sb Sb, ×1, 16.52, +19.4
Sb Sb Sb Sb Sb Zn Sb Sb Zn Sb Sb Sb Sb Sb Sb Sb Sb Sb Sb Sb Sb Sb Sb Sb Sb Sb, ×1, 16.36, +18.9
Sb Sb Sb Sb Sb Sb Sb Sb Sb Sb Sb Sb Sb Sb Sb Sb Sb Sb Sb Sb Sb Sb Sb Zn Sb Zn, ×1, 16.31, +17.8
Sb Sb Sb Zn Sb Sb Sb Sb Zn Sb Sb Sb Sb Sb Sb Sb Sb Sb Sb Sb Sb Sb Sb Sb Sb Sb, ×1, 16.44, +19.8
Sb Sb Sb Sb Sb Sb Sb Sb Sb Sb Sb Sb Sb Sb Sb Sb Sb Sb Zn Sb Sb Sb Zn Sb Sb Sb, ×1, 16.58, +13.2
Zn Sb Sb Sb Sb Sb Sb Sb Sb Sb Sb Sb Zn Sb Sb Sb Sb Sb Sb Sb Sb Sb Sb Sb Sb Sb, ×1, 16.51, +18.1
Zn Sb Sb Sb Sb Zn Sb Sb Sb Sb Sb Sb Sb Sb Sb Sb Sb Sb Sb Sb Sb Sb Sb Sb Sb Sb, ×1, 16.28, +17.4
Sb Sb Sb Sb Sb Zn Sb Sb Sb Sb Sb Sb Sb Zn Sb Sb Sb Sb Sb Sb Sb Sb Sb Sb Sb Sb, ×1, 16.56, +14.3
Sb Sb Sb Sb Sb Sb Sb Sb Zn Sb Zn Sb Sb Sb Sb Sb Sb Sb Sb Sb Sb Sb Sb Sb Sb Sb, ×1, 16.11, +15.1
Sb Sb Sb Sb Sb Sb Sb Sb Sb Sb Sb Sb Sb Sb Sb Sb Sb Sb Sb Sb Sb Zn Sb Sb Sb Zn, ×1, 16.31, +2.8
Sb Sb Sb Sb Sb Sb Sb Sb Sb Zn Sb Sb Sb Sb Sb Sb Sb Sb Zn Sb Sb Sb Sb Sb Sb Sb, ×1, 16.64, +19.5
Zn Sb Sb Sb Sb Sb Sb Sb Sb Sb Zn Sb Sb Sb Sb Sb Sb Sb Sb Sb Sb Sb Sb Sb Sb Sb, ×1, 16.43, +17.7
Sb Sb Zn Sb Sb Sb Sb Sb Sb Sb Sb Sb Sb Sb Sb Sb Sb Sb Zn Sb Sb Sb Sb Sb Sb Sb, ×1, 16.73, +18.2
Sb Sb Sb Sb Sb Zn Sb Sb Sb Sb Sb Sb Sb Sb Sb Sb Sb Sb Zn Sb Sb Sb Sb Sb Sb Sb, ×1, 16.66, +13.4
Sb Sb Sb Sb Sb Sb Sb Sb Sb Sb Sb Sb Zn Sb Sb Sb Sb Sb Zn Sb Sb Sb Sb Sb Sb Sb, ×1, 16.69, +8.8
Sb Sb Sb Sb Sb Sb Sb Sb Zn Sb Sb Zn Sb Sb Sb Sb Sb Sb Sb Sb Sb Sb Sb Sb Sb Sb, ×1, 16.35, +18.5
Sb Sb Sb Sb Sb Sb Sb Sb Sb Sb Sb Sb Sb Sb Sb Sb Zn Sb Sb Sb Sb Sb Zn Sb Sb Sb, ×1, 16.54, +17.8
Sb Sb Sb Sb Sb Sb Sb Sb Zn Sb Sb Sb Sb Sb Sb Sb Sb Sb Sb Sb Sb Sb Zn Sb Sb Sb, ×1, 16.34, +16.8
Sb Sb Sb Zn Sb Sb Sb Sb Sb Sb Sb Sb Sb Sb Sb Sb Sb Sb Zn Sb Sb Sb Sb Sb Sb Sb, ×1, 16.95, +18.3
Sb Sb Sb Sb Sb Sb Zn Sb Sb Sb Sb Sb Sb Sb Sb Sb Sb Sb Sb Sb Sb Zn Sb Sb Sb Sb, ×1, 16.27, +17.4
Sb Sb Sb Sb Sb Zn Sb Sb Sb Sb Sb Sb Sb Sb Sb Zn Sb Sb Sb Sb Sb Sb Sb Sb Sb Sb, ×1, 16.50, +19.9
Zn Sb Sb Sb Sb Sb Sb Sb Sb Sb Sb Zn Sb Sb Sb Sb Sb Sb Sb Sb Sb Sb Sb Sb Sb Sb, ×1, 16.46, +16.2
Zn Sb Sb Sb Sb Sb Sb Sb Sb Sb Sb Sb Sb Sb Sb Sb Sb Sb Sb Sb Sb Sb Zn Sb Sb Sb, ×1, 16.36, +13.9
Sb Sb Sb Sb Sb Sb Sb Sb Sb Sb Sb Sb Sb Sb Zn Sb Sb Sb Sb Sb Sb Sb Zn Sb Sb Sb, ×1, 16.46, +14.3
Sb Sb Sb Sb Sb Sb Sb Sb Zn Sb Sb Sb Sb Sb Sb Sb Sb Sb Zn Sb Sb Sb Sb Sb Sb Sb, ×1, 16.41, +16.9
Sb Sb Sb Zn Sb Sb Sb Sb Sb Sb Sb Sb Sb Sb Sb Sb Sb Sb Sb Sb Sb Sb Zn Sb Sb Sb, ×1, 16.77, +16.8
Sb Sb Sb Sb Sb Zn Sb Sb Sb Sb Sb Zn Sb Sb Sb Sb Sb Sb Sb Sb Sb Sb Sb Sb Sb Sb, ×1, 16.57, +16.3
Sb Sb Sb Sb Sb Zn Sb Sb Sb Sb Sb Sb Sb Sb Sb Sb Sb Sb Sb Sb Sb Sb Zn Sb Sb Sb, ×1, 16.59, +14.6
Sb Sb Sb Sb Sb Sb Sb Sb Sb Sb Sb Sb Sb Sb Sb Sb Sb Sb Sb Sb Sb Zn Sb Sb Zn Sb, ×1, 16.37, +15.2
Zn Sb Sb Sb Sb Sb Sb Sb Sb Sb Sb Sb Sb Sb Sb Sb Sb Sb Zn Sb Sb Sb Sb Sb Sb Sb, ×1, 16.54, +10.0
Sb Sb Sb Sb Sb Sb Sb Sb Zn Sb Sb Sb Sb Zn Sb Sb Sb Sb Sb Sb Sb Sb Sb Sb Sb Sb, ×1, 16.32, +17.5
Sb Sb Sb Sb Sb Zn Sb Sb Sb Sb Zn Sb Sb Sb Sb Sb Sb Sb Sb Sb Sb Sb Sb Sb Sb Sb, ×1, 16.61, +19.0
Zn Sb Sb Sb Sb Sb Sb Sb Sb Sb Sb Sb Sb Zn Sb Sb Sb Sb Sb Sb Sb Sb Sb Sb Sb Sb, ×1, 16.52, +19.6
Sb Sb Sb Sb Sb Sb Sb Sb Sb Sb Sb Sb Zn Sb Sb Sb Sb Sb Sb Zn Sb Sb Sb Sb Sb Sb, ×1, 16.43, +17.2
Sb Sb Sb Sb Sb Zn Sb Sb Sb Sb Sb Sb Sb Sb Sb Sb Sb Sb Sb Zn Sb Sb Sb Sb Sb Sb, ×1, 16.23, +19.7
Sb Sb Sb Sb Sb Sb Sb Sb Sb Sb Sb Sb Sb Sb Sb Sb Sb Sb Sb Sb Sb Zn Sb Zn Sb Sb, ×1, 15.96, +4.0
Sb Sb Sb Sb Sb Zn Sb Sb Sb Sb Sb Sb Zn Sb Sb Sb Sb Sb Sb Sb Sb Sb Sb Sb Sb Sb, ×1, 16.64, +15.7
Sb Sb Sb Sb Sb Sb Sb Sb Sb Sb Sb Zn Sb Sb Sb Sb Sb Sb Sb Sb Sb Sb Zn Sb Sb Sb, ×1, 16.43, +18.0
Sb Sb Sb Sb Sb Zn Sb Sb Sb Sb Sb Sb Sb Sb Zn Sb Sb Sb Sb Sb Sb Sb Sb Sb Sb Sb, ×1, 16.84, +17.9
Sb Sb Sb Zn Sb Zn Sb Sb Sb Sb Sb Sb Sb Sb Sb Sb Sb Sb Sb Sb Sb Sb Sb Sb Sb Sb, ×1, 16.90, +17.8
Sb Sb Sb Sb Sb Sb Sb Zn Sb Sb Sb Sb Sb Zn Sb Sb Sb Sb Sb Sb Sb Sb Sb Sb Sb Sb, ×1, 16.30, +19.2
Zn Sb Sb Sb Sb Sb Sb Sb Zn Sb Sb Sb Sb Sb Sb Sb Sb Sb Sb Sb Sb Sb Sb Sb Sb Sb, ×1, 16.20, +11.1
Zn Sb Sb Sb Sb Sb Sb Sb Sb Sb Sb Sb Sb Sb Sb Sb Zn Sb Sb Sb Sb Sb Sb Sb Sb Sb, ×1, 16.26, +18.0
Sb Sb Sb Sb Zn Sb Sb Sb Sb Sb Sb Sb Sb Sb Sb Sb Sb Sb Sb Sb Sb Sb Sb Zn Sb Sb, ×1, 16.33, +19.4
Sb Sb Sb Sb Sb Zn Sb Sb Sb Zn Sb Sb Sb Sb Sb Sb Sb Sb Sb Sb Sb Sb Sb Sb Sb Sb, ×1, 16.10, +13.3
Sb Sb Sb Sb Sb Sb Sb Sb Sb Sb Sb Sb Sb Sb Sb Sb Sb Sb Sb Sb Sb Sb Sb Zn Zn Sb, ×1, 16.37, +16.0
Sb Sb Sb Sb Sb Sb Sb Sb Sb Sb Sb Sb Sb Sb Sb Sb Sb Sb Sb Zn Sb Sb Zn Sb Sb Sb, ×1, 16.42, +11.5
Sb Sb Sb Sb Sb Sb Sb Sb Sb Sb Sb Sb Sb Zn Sb Sb Sb Sb Sb Sb Sb Zn Sb Sb Sb Sb, ×1, 16.50, +12.2
Zn Sb Sb Sb Sb Sb Sb Sb Sb Sb Sb Sb Sb Sb Sb Sb Sb Sb Sb Sb Sb Sb Sb Zn Sb Sb, ×1, 16.33, +19.5
Sb Sb Sb Sb Sb Sb Sb Sb Sb Sb Sb Sb Zn Sb Sb Sb Sb Sb Sb Sb Sb Sb Sb Sb Sb Zn, ×1, 16.57, +17.4
Sb Sb Sb Sb Sb Zn Sb Sb Sb Sb Sb Sb Sb Sb Sb Sb Sb Sb Sb Sb Sb Sb Sb Sb Sb Zn, ×1, 16.58, +16.2
Sb Sb Sb Sb Sb Sb Sb Sb Sb Sb Sb Sb Sb Sb Sb Sb Zn Sb Sb Sb Sb Sb Sb Zn Sb Sb, ×1, 16.24, +19.6
Zn Sb Sb Sb Zn Sb Sb Sb Sb Sb Sb Sb Sb Sb Sb Sb Sb Sb Sb Sb Sb Sb Sb Sb Sb Sb, ×1, 16.35, +19.2
Sb Sb Sb Sb Sb Sb Sb Sb Sb Sb Sb Sb Sb Sb Sb Sb Sb Sb Zn Sb Sb Zn Sb Sb Sb Sb, ×1, 16.33, +11.9
Sb Sb Sb Sb Sb Sb Sb Sb Sb Sb Sb Sb Sb Sb Sb Sb Sb Sb Sb Sb Zn Zn Sb Sb Sb Sb, ×1, 16.39, +18.5
Sb Sb Sb Sb Sb Sb Sb Sb Sb Sb Sb Sb Sb Sb Sb Sb Zn Sb Sb Sb Sb Sb Sb Sb Zn Sb, ×1, 16.39, +19.8
Sb Sb Sb Sb Sb Zn Zn Sb Sb Sb Sb Sb Sb Sb Sb Sb Sb Sb Sb Sb Sb Sb Sb Sb Sb Sb, ×1, 16.57, +17.0
Zn Sb Sb Sb Sb Sb Sb Sb Sb Sb Sb Sb Sb Sb Sb Sb Sb Sb Sb Sb Sb Sb Sb Sb Zn Sb, ×1, 16.46, +19.0
Sb Sb Sb Sb Sb Sb Sb Sb Sb Sb Sb Sb Sb Sb Sb Zn Sb Sb Sb Sb Sb Zn Sb Sb Sb Sb, ×1, 16.39, +17.6
Sb Sb Sb Sb Sb Sb Zn Sb Sb Sb Zn Sb Sb Sb Sb Sb Sb Sb Sb Sb Sb Sb Sb Sb Sb Sb, ×1, 16.52, +16.7
Sb Sb Sb Sb Sb Sb Sb Sb Sb Sb Sb Sb Sb Sb Sb Sb Sb Sb Sb Sb Sb Sb Zn Sb Sb Zn, ×1, 16.59, +17.1
Sb Sb Sb Sb Sb Sb Sb Sb Sb Sb Sb Sb Sb Sb Sb Sb Sb Sb Zn Sb Sb Sb Sb Zn Sb Sb, ×1, 16.35, +13.3
Sb Sb Sb Sb Sb Sb Sb Sb Zn Sb Sb Sb Sb Sb Sb Sb Sb Sb Sb Sb Sb Zn Sb Sb Sb Sb, ×1, 15.92, +10.5
Sb Sb Sb Sb Sb Sb Sb Sb Sb Sb Sb Sb Sb Sb Sb Sb Zn Sb Sb Sb Sb Zn Sb Sb Sb Sb, ×1, 16.32, +16.5
Sb Sb Sb Sb Sb Sb Sb Sb Sb Sb Sb Sb Sb Sb Sb Sb Sb Sb Zn Sb Sb Sb Sb Sb Zn Sb, ×1, 16.75, +16.6
Zn Sb Sb Sb Sb Sb Sb Sb Sb Sb Sb Sb Sb Sb Sb Sb Sb Sb Sb Sb Sb Zn Sb Sb Sb Sb, ×1, 16.25, +5.3
Sb Sb Sb Sb Sb Sb Sb Sb Sb Sb Sb Sb Sb Sb Sb Zn Sb Sb Sb Sb Sb Sb Sb Sb Zn Sb, ×1, 16.34, +10.9
Sb Sb Sb Sb Sb Zn Sb Sb Sb Sb Sb Sb Sb Sb Sb Sb Sb Sb Sb Sb Sb Zn Sb Sb Sb Sb, ×1, 16.32, +10.1
Sb Sb Sb Sb Sb Sb Sb Sb Sb Sb Sb Sb Zn Sb Sb Sb Sb Sb Sb Sb Sb Zn Sb Sb Sb Sb, ×1, 16.47, +16.3
Sb Sb Sb Sb Sb Sb Sb Zn Sb Sb Sb Sb Sb Sb Sb Sb Sb Sb Sb Sb Sb Sb Sb Sb Sb Zn, ×1, 16.52, +15.1
Sb Sb Sb Zn Sb Sb Sb Sb Sb Sb Sb Sb Sb Sb Sb Sb Sb Sb Sb Sb Sb Zn Sb Sb Sb Sb, ×1, 16.49, +15.2
Sb Sb Sb Sb Sb Sb Sb Sb Sb Sb Sb Sb Sb Sb Zn Sb Sb Sb Sb Sb Sb Zn Sb Sb Sb Sb, ×1, 16.58, +15.5
Sb Sb Sb Sb Sb Sb Sb Sb Sb Sb Sb Sb Sb Sb Sb Sb Sb Sb Sb Zn Sb Sb Sb Zn Sb Sb, ×1, 16.11, +10.3
Sb Sb Sb Sb Sb Sb Zn Sb Sb Sb Sb Sb Sb Sb Sb Sb Sb Sb Zn Sb Sb Sb Sb Sb Sb Sb, ×1, 16.79, +19.0
Sb Sb Sb Sb Sb Sb Sb Sb Sb Sb Zn Sb Sb Sb Sb Sb Sb Sb Sb Sb Sb Sb Sb Zn Sb Sb, ×1, 16.22, +18.4
Sb Sb Sb Sb Sb Sb Zn Zn Sb Sb Sb Sb Sb Sb Sb Sb Sb Sb Sb Sb Sb Sb Sb Sb Sb Sb, ×1, 16.53, +19.4
Sb Sb Sb Sb Sb Sb Sb Sb Sb Zn Sb Sb Sb Sb Sb Sb Sb Sb Sb Sb Sb Zn Sb Sb Sb Sb, ×1, 16.34, +16.2
Sb Sb Sb Sb Sb Sb Sb Sb Sb Sb Sb Sb Sb Sb Sb Sb Sb Sb Zn Sb Sb Sb Sb Sb Sb Zn, ×1, 16.55, +16.7
Sb Sb Sb Sb Sb Sb Sb Sb Sb Sb Sb Sb Sb Sb Sb Sb Sb Sb Sb Sb Sb Sb Zn Zn Sb Sb, ×1, 16.30, +17.4
Sb Sb Sb Sb Sb Sb Sb Sb Sb Sb Sb Sb Sb Sb Sb Sb Sb Sb Sb Zn Sb Sb Sb Sb Zn Sb, ×1, 16.39, +19.7
Zn Sb Sb Sb Sb Sb Zn Sb Sb Sb Sb Sb Sb Sb Sb Sb Sb Sb Sb Sb Sb Sb Sb Sb Sb Sb, ×1, 16.50, +16.2
Sb Sb Sb Sb Sb Sb Sb Sb Sb Zn Sb Sb Sb Sb Sb Sb Sb Sb Sb Sb Sb Sb Sb Zn Sb Sb, ×1, 16.29, +19.4
Sb Sb Sb Sb Sb Zn Sb Sb Sb Sb Sb Sb Sb Sb Sb Sb Sb Sb Sb Sb Sb Sb Sb Sb Zn Sb, ×1, 16.64, +18.2
Sb Sb Sb Sb Sb Sb Sb Sb Sb Sb Sb Zn Sb Sb Sb Sb Sb Sb Sb Sb Sb Zn Sb Sb Sb Sb, ×1, 16.36, +15.1
Sb Sb Sb Sb Sb Sb Sb Sb Sb Sb Sb Sb Sb Sb Sb Sb Sb Sb Sb Sb Sb Zn Zn Sb Sb Sb, ×1, 16.48, +10.8
Sb Sb Sb Sb Sb Sb Zn Sb Zn Sb Sb Sb Sb Sb Sb Sb Sb Sb Sb Sb Sb Sb Sb Sb Sb Sb, ×1, 16.32, +16.7
Sb Sb Sb Sb Zn Zn Sb Sb Sb Sb Sb Sb Sb Sb Sb Sb Sb Sb Sb Sb Sb Sb Sb Sb Sb Sb, ×1, 16.55, +18.8
Sb Sb Sb Sb Zn Sb Sb Sb Sb Sb Sb Sb Sb Sb Zn Sb Sb Sb Sb Sb Sb Sb Sb Sb Sb Sb, ×1, 16.64, +19.1
Sb Sb Sb Sb Sb Sb Sb Sb Sb Sb Zn Sb Sb Sb Sb Sb Sb Sb Sb Sb Sb Zn Sb Sb Sb Sb, ×1, 16.49, +18.7
Zn Sb Sb Sb Sb Sb Sb Sb Sb Sb Sb Sb Sb Sb Sb Sb Sb Sb Sb Sb Sb Sb Sb Sb Sb Zn, ×1, 16.18, +13.9
Sb Sb Sb Sb Sb Sb Sb Sb Sb Sb Sb Sb Sb Sb Sb Sb Sb Sb Sb Zn Sb Zn Sb Sb Sb Sb, ×1, 16.19, +8.9
Sb Sb Sb Sb Sb Zn Sb Sb Sb Sb Sb Sb Sb Sb Sb Sb Sb Sb Sb Sb Sb Sb Sb Zn Sb Sb, ×1, 16.23, +14.0
Sb Sb Sb Sb Sb Sb Sb Sb Sb Sb Sb Sb Zn Sb Sb Sb Sb Sb Sb Sb Sb Sb Sb Zn Sb Sb, ×1, 16.39, +18.9

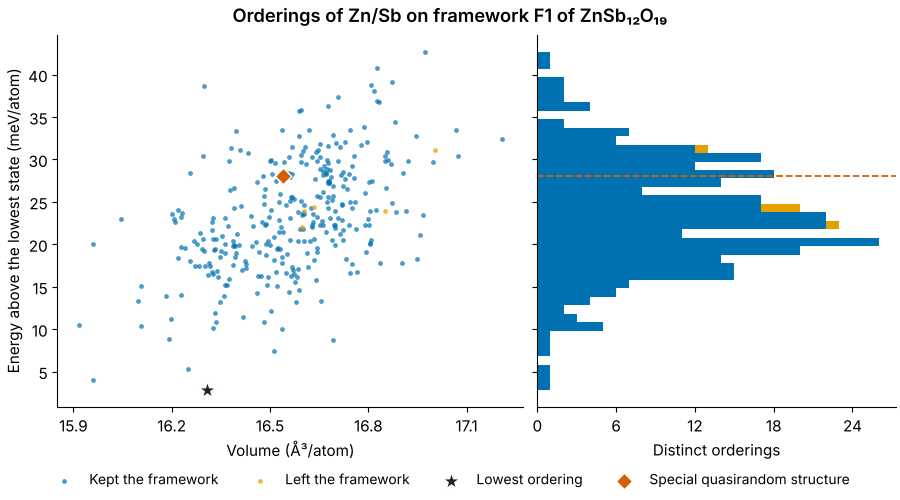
The 325 distinct orderings of Zn/Sb in the 64-atom cell of framework F1 lie from +2.8 to +42.7 meV/atom once relaxed. The special quasirandom structure lies at +28.1. The mean over all arrangements is +23.3. In 5 the atoms left the framework.
